# Thermal conductivity of the lattice: Lu9Nb2Tl, polymorph F1

Lu9Nb2Tl is treated as an alloy, with no charges.

The phonons here are calculated in the learned interatomic potential that was used for the structure search.

Phonons carry heat in two ways. Each mode travels as a particle until it is scattered, which gives κ = Σ c·v·v·τ/V from its heat capacity c, group velocity v and lifetime τ. Where branches lie closer together than their widths, heat also passes between them like a wave. That second part, the coherence, comes from the terms of the Green–Kubo formula that join two different branches at one wave vector, each weighted by a Lorentzian of their difference in frequency with the sum of their widths. It is negligible in simple crystals, but its share grows with temperature, and it can dominate in large or soft cells. Both need the modes' widths, and so the cubic part of the energy.

Polymorph F1's values are those of ordering F1-1 (P4/nmm, 48 atoms) alone. It stands for 100% of the weight at 300 K, which is its own and that of any other orderings that weren't calculated and are assigned to it. It is periodic, so disorder among the sites isn't included.

## Polymorph F1

The structure (48 atoms in the primitive cell) is at rest in the potential, and its harmonic constants come from a supercell of 3600 atoms.

### How anharmonic it is

Six supercells were drawn at each temperature from the harmonic phonons' own distribution of displacements, with zero-point motion and without modes under 0.3 THz. The measure is the rms of the force that the harmonic constants miss, over the rms of the whole force. The test's supercell is smaller than the phonons', and has harmonic constants of its own. Perturbation theory is taken here to be rough where that passes 0.4.

| T (K) | All atoms | Nb | Lu | Tl |
| --- | --- | --- | --- | --- |
| 100 | 0.120 | 0.133 | 0.114 | 0.118 |
| 300 | 0.195 | 0.220 | 0.184 | 0.206 |
| 600 | 0.279 | 0.307 | 0.264 | 0.305 |

### Third-order force constants

Each atom of the primitive cell was moved by ±0.03 Å along each axis, together with each atom within 6.74 Å of it, in a supercell of 624 atoms. That took 84,384 supercells. From the force F on a third atom, Φ = −[F(+,+) − F(+,−) − F(−,+) + F(−,−)]/(4h²), where h is the step. The constants were kept for the 71,808 ordered sets of three atoms, the first in the primitive cell, that all lie within that range of one another. They should not depend on the order of the three, and averaging over the orders changed them by 3.35%. They should also sum to zero over any one atom, since moving the whole crystal costs nothing. The cut-off breaks that rule slightly, and restoring it changed them by 2.46%.

### Widths

A mode decays into two others, or merges with one, at a rate given by the golden rule, and its width is that rate over 2π. The sum runs over a mesh of 147 wave vectors, of which 20 are distinct, with tetrahedra for the conservation of energy. Natural isotopes add a width that doesn't depend on temperature. Widths here are full widths in THz, and a lifetime is τ = 1/(2π × width). These are the optical modes at Γ. The rule fails for a mode that is wider than its frequency, and overstates the isotopes' width in a flat branch. Modes within 0.005 THz, as those are that symmetry makes equal, share their mean width.

| Mode | THz | Width at 100 K | 300 K | 600 K | From isotopes | Lifetime at 300 K (ps) |
| --- | --- | --- | --- | --- | --- | --- |
| 4 | 0.18 | 0.0003 | 0.0012 | 0.0023 | 0.0000 | 137 |
| 5 | 0.18 | 0.0003 | 0.0012 | 0.0023 | 0.0000 | 137 |
| 6 | 0.18 | 0.0003 | 0.0012 | 0.0023 | 0.0000 | 137 |
| 7 | 0.18 | 0.0003 | 0.0012 | 0.0023 | 0.0000 | 137 |
| 8 | 0.25 | 0.0002 | 0.0006 | 0.0013 | 0.0000 | 248 |
| 9 | 0.28 | 0.0002 | 0.0006 | 0.0012 | 0.0000 | 266 |
| 10 | 0.35 | 0.0011 | 0.0036 | 0.0073 | 0.0000 | 44.3 |
| 11 | 0.35 | 0.0011 | 0.0036 | 0.0073 | 0.0000 | 44.3 |
| 12 | 0.38 | 0.0014 | 0.0048 | 0.0096 | 0.0000 | 33.4 |
| 13 | 0.38 | 0.0014 | 0.0048 | 0.0096 | 0.0000 | 33.4 |
| 14 | 0.50 | 0.0005 | 0.0016 | 0.0032 | 0.0000 | 99.9 |
| 15 | 0.53 | 0.0023 | 0.0077 | 0.0156 | 0.0000 | 20.6 |
| 16 | 0.53 | 0.0023 | 0.0077 | 0.0156 | 0.0000 | 20.6 |
| 17 | 0.56 | 0.0006 | 0.0019 | 0.0038 | 0.0000 | 83.9 |
| 18 | 0.59 | 0.0030 | 0.0100 | 0.0201 | 0.0000 | 16.0 |
| 19 | 0.59 | 0.0030 | 0.0100 | 0.0201 | 0.0000 | 16.0 |
| 20 | 0.72 | 0.0033 | 0.0112 | 0.0226 | 0.0000 | 14.3 |
| 21 | 0.72 | 0.0033 | 0.0112 | 0.0226 | 0.0000 | 14.3 |
| 22 | 0.78 | 0.0011 | 0.0036 | 0.0073 | 0.0000 | 44.2 |
| 23 | 0.79 | 0.0043 | 0.0145 | 0.0294 | 0.0000 | 10.9 |
| 24 | 0.79 | 0.0043 | 0.0145 | 0.0294 | 0.0000 | 10.9 |
| 25 | 0.82 | 0.0011 | 0.0037 | 0.0074 | 0.0000 | 43.3 |
| 26 | 0.91 | 0.0062 | 0.0210 | 0.0426 | 0.0000 | 7.57 |
| 27 | 0.91 | 0.0062 | 0.0210 | 0.0426 | 0.0000 | 7.57 |
| 28 | 0.97 | 0.0063 | 0.0215 | 0.0435 | 0.0000 | 7.41 |
| 29 | 0.97 | 0.0063 | 0.0215 | 0.0435 | 0.0000 | 7.41 |
| 30 | 1.05 | 0.0020 | 0.0065 | 0.0132 | 0.0000 | 24.4 |
| 31 | 1.06 | 0.0021 | 0.0070 | 0.0141 | 0.0000 | 22.8 |
| 32 | 1.10 | 0.0067 | 0.0227 | 0.0459 | 0.0000 | 7.02 |
| 33 | 1.10 | 0.0067 | 0.0227 | 0.0459 | 0.0000 | 7.02 |
| 34 | 1.12 | 0.0068 | 0.0230 | 0.0465 | 0.0000 | 6.92 |
| 35 | 1.12 | 0.0068 | 0.0230 | 0.0465 | 0.0000 | 6.92 |
| 36 | 1.29 | 0.0062 | 0.0205 | 0.0415 | 0.0000 | 7.75 |
| 37 | 1.29 | 0.0062 | 0.0205 | 0.0415 | 0.0000 | 7.75 |
| 38 | 1.29 | 0.0062 | 0.0205 | 0.0415 | 0.0000 | 7.75 |
| 39 | 1.29 | 0.0062 | 0.0205 | 0.0415 | 0.0000 | 7.75 |
| 40 | 1.29 | 0.0062 | 0.0205 | 0.0415 | 0.0000 | 7.75 |
| 41 | 1.32 | 0.0026 | 0.0087 | 0.0175 | 0.0000 | 18.4 |
| 42 | 1.46 | 0.0089 | 0.0296 | 0.0597 | 0.0000 | 5.38 |
| 43 | 1.46 | 0.0089 | 0.0296 | 0.0597 | 0.0000 | 5.38 |
| 44 | 1.46 | 0.0089 | 0.0296 | 0.0597 | 0.0000 | 5.38 |
| 45 | 1.46 | 0.0089 | 0.0296 | 0.0597 | 0.0000 | 5.38 |
| 46 | 1.54 | 0.0024 | 0.0081 | 0.0163 | 0.0000 | 19.7 |
| 47 | 1.54 | 0.0024 | 0.0081 | 0.0163 | 0.0000 | 19.7 |
| 48 | 1.63 | 0.0083 | 0.0274 | 0.0553 | 0.0000 | 5.81 |
| 49 | 1.63 | 0.0083 | 0.0274 | 0.0553 | 0.0000 | 5.81 |
| 50 | 1.63 | 0.0083 | 0.0274 | 0.0553 | 0.0000 | 5.81 |
| 51 | 1.63 | 0.0083 | 0.0274 | 0.0553 | 0.0000 | 5.81 |
| 52 | 1.75 | 0.0028 | 0.0094 | 0.0189 | 0.0000 | 17.0 |
| 53 | 1.80 | 0.0059 | 0.0194 | 0.0391 | 0.0000 | 8.21 |
| 54 | 1.80 | 0.0059 | 0.0194 | 0.0391 | 0.0000 | 8.21 |
| 55 | 1.80 | 0.0059 | 0.0194 | 0.0391 | 0.0000 | 8.21 |
| 56 | 1.80 | 0.0059 | 0.0194 | 0.0391 | 0.0000 | 8.21 |
| 57 | 1.80 | 0.0059 | 0.0194 | 0.0391 | 0.0000 | 8.21 |
| 58 | 1.96 | 0.0059 | 0.0192 | 0.0386 | 0.0000 | 8.30 |
| 59 | 1.96 | 0.0059 | 0.0192 | 0.0386 | 0.0000 | 8.30 |
| 60 | 1.96 | 0.0059 | 0.0192 | 0.0386 | 0.0000 | 8.30 |
| 61 | 1.96 | 0.0059 | 0.0192 | 0.0386 | 0.0000 | 8.30 |
| 62 | 1.96 | 0.0059 | 0.0192 | 0.0386 | 0.0000 | 8.30 |
| 63 | 2.05 | 0.0016 | 0.0050 | 0.0101 | 0.0000 | 31.6 |
| 64 | 2.10 | 0.0061 | 0.0200 | 0.0403 | 0.0000 | 7.97 |
| 65 | 2.10 | 0.0061 | 0.0200 | 0.0403 | 0.0000 | 7.97 |
| 66 | 2.11 | 0.0049 | 0.0156 | 0.0314 | 0.0000 | 10.2 |
| 67 | 2.11 | 0.0049 | 0.0156 | 0.0314 | 0.0000 | 10.2 |
| 68 | 2.15 | 0.0021 | 0.0066 | 0.0132 | 0.0000 | 24.1 |
| 69 | 2.21 | 0.0052 | 0.0169 | 0.0341 | 0.0000 | 9.38 |
| 70 | 2.21 | 0.0052 | 0.0169 | 0.0341 | 0.0000 | 9.38 |
| 71 | 2.26 | 0.0020 | 0.0063 | 0.0126 | 0.0000 | 25.3 |
| 72 | 2.28 | 0.0045 | 0.0142 | 0.0286 | 0.0000 | 11.2 |
| 73 | 2.28 | 0.0045 | 0.0142 | 0.0286 | 0.0000 | 11.2 |
| 74 | 2.34 | 0.0035 | 0.0109 | 0.0220 | 0.0000 | 14.5 |
| 75 | 2.34 | 0.0035 | 0.0109 | 0.0220 | 0.0000 | 14.5 |
| 76 | 2.34 | 0.0035 | 0.0109 | 0.0220 | 0.0000 | 14.5 |
| 77 | 2.43 | 0.0047 | 0.0151 | 0.0304 | 0.0000 | 10.5 |
| 78 | 2.43 | 0.0047 | 0.0151 | 0.0304 | 0.0000 | 10.5 |
| 79 | 2.44 | 0.0034 | 0.0106 | 0.0212 | 0.0000 | 15.1 |
| 80 | 2.52 | 0.0033 | 0.0101 | 0.0202 | 0.0000 | 15.8 |
| 81 | 2.52 | 0.0033 | 0.0101 | 0.0202 | 0.0000 | 15.8 |
| 82 | 2.53 | 0.0035 | 0.0109 | 0.0218 | 0.0000 | 14.6 |
| 83 | 2.53 | 0.0035 | 0.0109 | 0.0218 | 0.0000 | 14.6 |
| 84 | 2.53 | 0.0035 | 0.0109 | 0.0218 | 0.0000 | 14.6 |
| 85 | 2.58 | 0.0038 | 0.0117 | 0.0234 | 0.0000 | 13.6 |
| 86 | 2.66 | 0.0056 | 0.0186 | 0.0376 | 0.0000 | 8.56 |
| 87 | 2.66 | 0.0056 | 0.0186 | 0.0376 | 0.0000 | 8.56 |
| 88 | 2.69 | 0.0033 | 0.0097 | 0.0195 | 0.0000 | 16.3 |
| 89 | 2.69 | 0.0033 | 0.0097 | 0.0195 | 0.0000 | 16.3 |
| 90 | 2.69 | 0.0033 | 0.0097 | 0.0195 | 0.0000 | 16.3 |
| 91 | 2.71 | 0.0046 | 0.0145 | 0.0291 | 0.0000 | 11.0 |
| 92 | 2.71 | 0.0046 | 0.0145 | 0.0291 | 0.0000 | 11.0 |
| 93 | 2.71 | 0.0046 | 0.0145 | 0.0291 | 0.0000 | 11.0 |
| 94 | 2.83 | 0.0065 | 0.0190 | 0.0379 | 0.0000 | 8.37 |
| 95 | 2.84 | 0.0034 | 0.0100 | 0.0199 | 0.0000 | 16.0 |
| 96 | 2.84 | 0.0034 | 0.0100 | 0.0199 | 0.0000 | 16.0 |
| 97 | 2.84 | 0.0034 | 0.0100 | 0.0199 | 0.0000 | 16.0 |
| 98 | 2.84 | 0.0034 | 0.0100 | 0.0199 | 0.0000 | 16.0 |
| 99 | 2.84 | 0.0034 | 0.0100 | 0.0199 | 0.0000 | 16.0 |
| 100 | 2.96 | 0.0045 | 0.0131 | 0.0262 | 0.0000 | 12.1 |
| 101 | 2.96 | 0.0045 | 0.0131 | 0.0262 | 0.0000 | 12.1 |
| 102 | 2.96 | 0.0045 | 0.0131 | 0.0262 | 0.0000 | 12.1 |
| 103 | 2.96 | 0.0045 | 0.0131 | 0.0262 | 0.0000 | 12.1 |
| 104 | 2.96 | 0.0045 | 0.0131 | 0.0262 | 0.0000 | 12.1 |
| 105 | 2.96 | 0.0045 | 0.0131 | 0.0262 | 0.0000 | 12.1 |
| 106 | 3.03 | 0.0019 | 0.0054 | 0.0108 | 0.0000 | 29.4 |
| 107 | 3.03 | 0.0019 | 0.0054 | 0.0108 | 0.0000 | 29.4 |
| 108 | 3.03 | 0.0019 | 0.0054 | 0.0108 | 0.0000 | 29.4 |
| 109 | 3.03 | 0.0019 | 0.0054 | 0.0108 | 0.0000 | 29.4 |
| 110 | 3.08 | 0.0040 | 0.0118 | 0.0234 | 0.0000 | 13.5 |
| 111 | 3.08 | 0.0040 | 0.0118 | 0.0234 | 0.0000 | 13.5 |
| 112 | 3.08 | 0.0040 | 0.0118 | 0.0234 | 0.0000 | 13.5 |
| 113 | 3.08 | 0.0040 | 0.0118 | 0.0234 | 0.0000 | 13.5 |
| 114 | 3.08 | 0.0040 | 0.0118 | 0.0234 | 0.0000 | 13.5 |
| 115 | 3.08 | 0.0040 | 0.0118 | 0.0234 | 0.0000 | 13.5 |
| 116 | 3.17 | 0.0107 | 0.0309 | 0.0616 | 0.0000 | 5.15 |
| 117 | 3.17 | 0.0107 | 0.0309 | 0.0616 | 0.0000 | 5.15 |
| 118 | 3.23 | 0.0091 | 0.0300 | 0.0607 | 0.0000 | 5.30 |
| 119 | 3.23 | 0.0091 | 0.0300 | 0.0607 | 0.0000 | 5.30 |
| 120 | 3.25 | 0.0094 | 0.0271 | 0.0540 | 0.0000 | 5.87 |
| 121 | 3.26 | 0.0089 | 0.0256 | 0.0511 | 0.0000 | 6.21 |
| 122 | 3.27 | 0.0079 | 0.0263 | 0.0531 | 0.0000 | 6.06 |
| 123 | 3.27 | 0.0079 | 0.0263 | 0.0531 | 0.0000 | 6.06 |
| 124 | 3.30 | 0.0086 | 0.0249 | 0.0497 | 0.0000 | 6.38 |
| 125 | 3.31 | 0.0085 | 0.0248 | 0.0494 | 0.0000 | 6.42 |
| 126 | 3.35 | 0.0092 | 0.0264 | 0.0525 | 0.0000 | 6.03 |
| 127 | 3.35 | 0.0092 | 0.0264 | 0.0525 | 0.0000 | 6.03 |
| 128 | 3.47 | 0.0137 | 0.0399 | 0.0795 | 0.0001 | 3.99 |
| 129 | 3.48 | 0.0694 | 0.2008 | 0.4003 | 0.0000 | 0.792 |
| 130 | 4.20 | 0.0351 | 0.0991 | 0.1970 | 0.0000 | 1.61 |
| 131 | 4.22 | 0.0208 | 0.0632 | 0.1267 | 0.0000 | 2.52 |
| 132 | 4.22 | 0.0208 | 0.0632 | 0.1267 | 0.0000 | 2.52 |
| 133 | 4.38 | 0.0219 | 0.0626 | 0.1247 | 0.0000 | 2.54 |
| 134 | 5.41 | 0.0657 | 0.1793 | 0.3551 | 0.0000 | 0.888 |
| 135 | 5.52 | 0.0217 | 0.0591 | 0.1171 | 0.0000 | 2.69 |
| 136 | 5.52 | 0.0217 | 0.0591 | 0.1171 | 0.0000 | 2.69 |
| 137 | 5.53 | 0.0228 | 0.0639 | 0.1270 | 0.0000 | 2.49 |
| 138 | 5.53 | 0.0228 | 0.0639 | 0.1270 | 0.0000 | 2.49 |
| 139 | 5.59 | 0.0567 | 0.1550 | 0.3070 | 0.0000 | 1.03 |
| 140 | 5.95 | 0.0639 | 0.1719 | 0.3399 | 0.0000 | 0.926 |
| 141 | 6.12 | 0.0575 | 0.1524 | 0.3009 | 0.0000 | 1.04 |
| 142 | 6.23 | 0.0245 | 0.0660 | 0.1305 | 0.0000 | 2.41 |
| 143 | 6.23 | 0.0245 | 0.0660 | 0.1305 | 0.0000 | 2.41 |
| 144 | 6.45 | 0.1011 | 0.2684 | 0.5299 | 0.0000 | 0.593 |

Over the whole mesh at 300 K, with the branches numbered by frequency and the means weighted by heat capacity:

| Branch | Mean THz | Heat capacity (kJ/(m³ K)) | Mean speed (km/s) | Mean width (THz) | Particle conductivity (mW/(m K)) |
| --- | --- | --- | --- | --- | --- |
| 1 | 1.37 | 10.6 | 0.876 | 0.0266 | 33.4 |
| 2 | 1.38 | 10.6 | 0.912 | 0.0254 | 35.9 |
| 3 | 1.41 | 10.6 | 0.761 | 0.0251 | 24.4 |
| 4 | 1.41 | 10.8 | 0.908 | 0.0244 | 73.4 |
| 5 | 1.52 | 10.8 | 0.810 | 0.0264 | 68.1 |
| 6 | 1.53 | 10.8 | 0.795 | 0.0241 | 179.0 |
| 7 | 1.56 | 10.8 | 0.760 | 0.0240 | 34.7 |
| 8 | 1.57 | 10.8 | 0.821 | 0.0235 | 38.5 |
| 9 | 1.61 | 10.8 | 1.087 | 0.0156 | 61.2 |
| 10 | 1.61 | 10.8 | 1.099 | 0.0160 | 61.3 |
| 11 | 1.64 | 10.8 | 1.062 | 0.0186 | 114.9 |
| 12 | 1.64 | 10.8 | 0.994 | 0.0192 | 43.1 |
| 13 | 1.66 | 10.8 | 0.972 | 0.0159 | 39.7 |
| 14 | 1.67 | 10.8 | 1.034 | 0.0156 | 86.0 |
| 15 | 1.68 | 10.8 | 0.968 | 0.0153 | 39.1 |
| 16 | 1.69 | 10.8 | 0.984 | 0.0162 | 38.6 |
| 17 | 1.71 | 10.8 | 1.012 | 0.0155 | 41.6 |
| 18 | 1.71 | 10.8 | 0.954 | 0.0153 | 37.3 |
| 19 | 1.73 | 10.8 | 0.945 | 0.0154 | 58.4 |
| 20 | 1.74 | 10.8 | 0.930 | 0.0159 | 34.9 |
| 21 | 1.76 | 10.8 | 0.871 | 0.0165 | 30.2 |
| 22 | 1.76 | 10.8 | 0.903 | 0.0158 | 50.7 |
| 23 | 1.79 | 10.8 | 0.897 | 0.0156 | 36.7 |
| 24 | 1.80 | 10.8 | 0.832 | 0.0155 | 33.2 |
| 25 | 1.83 | 10.8 | 0.924 | 0.0169 | 31.6 |
| 26 | 1.83 | 10.8 | 0.866 | 0.0172 | 28.9 |
| 27 | 1.85 | 10.8 | 0.942 | 0.0161 | 45.6 |
| 28 | 1.86 | 10.8 | 1.018 | 0.0151 | 56.8 |
| 29 | 1.90 | 10.8 | 0.884 | 0.0165 | 38.3 |
| 30 | 1.90 | 10.8 | 0.794 | 0.0168 | 30.4 |
| 31 | 1.93 | 10.8 | 0.952 | 0.0161 | 43.1 |
| 32 | 1.94 | 10.8 | 0.976 | 0.0149 | 48.4 |
| 33 | 1.96 | 10.8 | 0.987 | 0.0141 | 92.7 |
| 34 | 1.97 | 10.8 | 0.956 | 0.0143 | 92.9 |
| 35 | 1.99 | 10.8 | 0.861 | 0.0218 | 36.5 |
| 36 | 2.00 | 10.8 | 0.987 | 0.0207 | 40.9 |
| 37 | 2.02 | 10.8 | 0.899 | 0.0163 | 39.4 |
| 38 | 2.03 | 10.8 | 0.773 | 0.0154 | 36.6 |
| 39 | 2.06 | 10.8 | 0.734 | 0.0155 | 35.2 |
| 40 | 2.07 | 10.8 | 0.952 | 0.0154 | 47.5 |
| 41 | 2.09 | 10.8 | 0.924 | 0.0131 | 90.7 |
| 42 | 2.10 | 10.8 | 0.773 | 0.0128 | 76.6 |
| 43 | 2.12 | 10.8 | 0.747 | 0.0130 | 49.3 |
| 44 | 2.14 | 10.8 | 0.818 | 0.0120 | 57.4 |
| 45 | 2.16 | 10.8 | 0.811 | 0.0122 | 58.2 |
| 46 | 2.17 | 10.8 | 0.819 | 0.0114 | 58.9 |
| 47 | 2.19 | 10.8 | 0.848 | 0.0111 | 69.5 |
| 48 | 2.20 | 10.8 | 0.818 | 0.0105 | 68.6 |
| 49 | 2.22 | 10.8 | 0.824 | 0.0110 | 75.2 |
| 50 | 2.23 | 10.8 | 0.835 | 0.0111 | 72.9 |
| 51 | 2.24 | 10.8 | 0.849 | 0.0106 | 53.7 |
| 52 | 2.26 | 10.8 | 0.654 | 0.0103 | 42.7 |
| 53 | 2.28 | 10.8 | 0.800 | 0.0104 | 60.1 |
| 54 | 2.29 | 10.8 | 0.815 | 0.0110 | 56.7 |
| 55 | 2.31 | 10.8 | 0.860 | 0.0112 | 50.7 |
| 56 | 2.32 | 10.8 | 0.756 | 0.0106 | 45.9 |
| 57 | 2.34 | 10.8 | 0.735 | 0.0112 | 47.4 |
| 58 | 2.35 | 10.8 | 0.715 | 0.0122 | 44.1 |
| 59 | 2.37 | 10.8 | 0.811 | 0.0105 | 48.8 |
| 60 | 2.38 | 10.8 | 0.875 | 0.0098 | 55.8 |
| 61 | 2.39 | 10.8 | 0.819 | 0.0103 | 56.9 |
| 62 | 2.41 | 10.8 | 0.915 | 0.0101 | 70.2 |
| 63 | 2.43 | 10.8 | 0.909 | 0.0135 | 73.4 |
| 64 | 2.43 | 10.8 | 0.815 | 0.0133 | 62.6 |
| 65 | 2.46 | 10.8 | 0.759 | 0.0096 | 62.2 |
| 66 | 2.47 | 10.8 | 0.904 | 0.0106 | 66.6 |
| 67 | 2.49 | 10.8 | 0.838 | 0.0116 | 57.2 |
| 68 | 2.50 | 10.8 | 0.751 | 0.0122 | 50.7 |
| 69 | 2.52 | 10.7 | 0.728 | 0.0140 | 28.4 |
| 70 | 2.53 | 10.7 | 0.701 | 0.0130 | 29.5 |
| 71 | 2.55 | 10.7 | 0.611 | 0.0131 | 23.0 |
| 72 | 2.57 | 10.7 | 0.637 | 0.0130 | 22.4 |
| 73 | 2.60 | 10.7 | 0.715 | 0.0116 | 28.0 |
| 74 | 2.61 | 10.7 | 0.813 | 0.0119 | 37.6 |
| 75 | 2.65 | 10.7 | 0.658 | 0.0124 | 23.3 |
| 76 | 2.67 | 10.7 | 0.722 | 0.0123 | 27.7 |
| 77 | 2.70 | 10.7 | 0.665 | 0.0117 | 23.8 |
| 78 | 2.72 | 10.7 | 0.785 | 0.0121 | 32.3 |
| 79 | 2.74 | 10.7 | 0.673 | 0.0121 | 27.2 |
| 80 | 2.76 | 10.7 | 0.771 | 0.0147 | 31.5 |
| 81 | 2.78 | 10.7 | 0.773 | 0.0187 | 23.3 |
| 82 | 2.81 | 10.7 | 0.593 | 0.0236 | 16.4 |
| 83 | 2.87 | 10.7 | 0.783 | 0.0195 | 22.2 |
| 84 | 2.87 | 10.7 | 0.830 | 0.0196 | 24.6 |
| 85 | 2.90 | 10.7 | 0.687 | 0.0252 | 16.8 |
| 86 | 2.91 | 10.7 | 0.683 | 0.0233 | 16.3 |
| 87 | 2.93 | 10.7 | 0.570 | 0.0247 | 9.8 |
| 88 | 2.95 | 10.7 | 0.675 | 0.0228 | 14.8 |
| 89 | 2.97 | 10.7 | 0.507 | 0.0249 | 9.0 |
| 90 | 2.98 | 10.7 | 0.460 | 0.0259 | 9.5 |
| 91 | 3.00 | 10.7 | 0.356 | 0.0268 | 5.7 |
| 92 | 3.01 | 10.7 | 0.554 | 0.0301 | 8.1 |
| 93 | 3.02 | 10.7 | 0.492 | 0.0254 | 8.7 |
| 94 | 3.03 | 10.7 | 0.398 | 0.0280 | 5.4 |
| 95 | 3.05 | 10.7 | 0.400 | 0.0284 | 7.3 |
| 96 | 3.07 | 10.7 | 0.389 | 0.0301 | 6.4 |
| 97 | 3.07 | 10.7 | 0.440 | 0.0292 | 6.8 |
| 98 | 3.08 | 10.7 | 0.378 | 0.0300 | 4.1 |
| 99 | 3.10 | 10.7 | 0.328 | 0.0299 | 3.4 |
| 100 | 3.11 | 10.7 | 0.417 | 0.0308 | 7.7 |
| 101 | 3.12 | 10.7 | 0.310 | 0.0315 | 4.8 |
| 102 | 3.13 | 10.7 | 0.357 | 0.0332 | 3.6 |
| 103 | 3.14 | 10.7 | 0.273 | 0.0325 | 2.5 |
| 104 | 3.15 | 10.7 | 0.271 | 0.0316 | 6.5 |
| 105 | 3.15 | 10.7 | 0.413 | 0.0337 | 10.2 |
| 106 | 3.16 | 10.7 | 0.343 | 0.0345 | 3.9 |
| 107 | 3.17 | 10.7 | 0.215 | 0.0310 | 1.2 |
| 108 | 3.18 | 10.7 | 0.237 | 0.0311 | 1.5 |
| 109 | 3.19 | 10.7 | 0.342 | 0.0351 | 2.9 |
| 110 | 3.20 | 10.7 | 0.287 | 0.0368 | 1.7 |
| 111 | 3.21 | 10.7 | 0.470 | 0.0361 | 10.2 |
| 112 | 3.22 | 10.7 | 0.267 | 0.0374 | 1.4 |
| 113 | 3.26 | 10.7 | 0.364 | 0.0398 | 2.4 |
| 114 | 3.27 | 10.7 | 0.415 | 0.0445 | 2.9 |
| 115 | 3.29 | 10.6 | 0.310 | 0.0468 | 1.6 |
| 116 | 3.31 | 10.6 | 0.432 | 0.0483 | 4.7 |
| 117 | 3.33 | 10.6 | 0.300 | 0.0437 | 1.6 |
| 118 | 3.35 | 10.6 | 0.311 | 0.0436 | 1.5 |
| 119 | 3.37 | 10.6 | 0.325 | 0.0446 | 1.6 |
| 120 | 3.39 | 10.6 | 0.294 | 0.0465 | 1.3 |
| 121 | 3.46 | 10.6 | 0.410 | 0.0435 | 3.4 |
| 122 | 3.48 | 10.6 | 0.340 | 0.0444 | 2.0 |
| 123 | 3.50 | 10.6 | 0.484 | 0.0461 | 3.9 |
| 124 | 3.54 | 10.6 | 0.520 | 0.0557 | 4.0 |
| 125 | 3.62 | 10.6 | 0.607 | 0.0547 | 5.6 |
| 126 | 3.69 | 10.6 | 0.745 | 0.0413 | 10.9 |
| 127 | 3.76 | 10.6 | 0.788 | 0.0527 | 9.1 |
| 128 | 3.83 | 10.6 | 0.642 | 0.0616 | 5.8 |
| 129 | 3.94 | 10.5 | 0.799 | 0.0573 | 9.6 |
| 130 | 4.08 | 10.5 | 0.505 | 0.0685 | 5.3 |
| 131 | 4.16 | 10.5 | 0.536 | 0.0723 | 3.5 |
| 132 | 4.27 | 10.5 | 0.865 | 0.0744 | 8.3 |
| 133 | 4.35 | 10.5 | 0.846 | 0.0685 | 10.0 |
| 134 | 4.58 | 10.4 | 1.098 | 0.0656 | 11.8 |
| 135 | 4.72 | 10.4 | 1.129 | 0.0729 | 15.0 |
| 136 | 4.90 | 10.4 | 0.757 | 0.0779 | 7.2 |
| 137 | 5.02 | 10.3 | 0.815 | 0.0723 | 7.1 |
| 138 | 5.16 | 10.3 | 0.625 | 0.0665 | 4.4 |
| 139 | 5.27 | 10.3 | 0.859 | 0.0710 | 8.1 |
| 140 | 5.41 | 10.2 | 0.792 | 0.0609 | 8.8 |
| 141 | 5.60 | 10.2 | 0.721 | 0.0795 | 7.1 |
| 142 | 5.78 | 10.2 | 0.523 | 0.1050 | 2.9 |
| 143 | 5.88 | 10.1 | 0.405 | 0.1128 | 1.2 |
| 144 | 5.93 | 10.1 | 0.374 | 0.1170 | 0.9 |

The heat capacity comes to 1.54 MJ/(m³ K), and the last column to 4.51 W/(m K). The mean mode moves at 0.71 km/s and has a width of 0.028 THz, against a mean spacing between branches of 6.43/144 = 0.045 THz. Weighted by the particle conductivity, the median speed is 1.21 km/s, the median lifetime 15 ps and the median mean free path 17 nm.

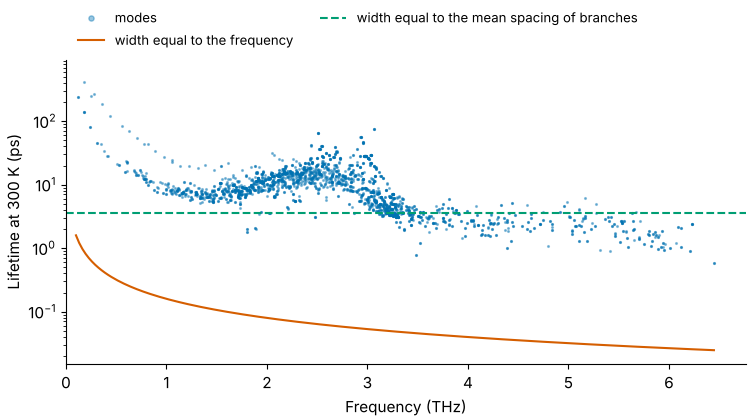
The lifetimes at 300 K of 2,500 modes of F1, picked at random from the mesh's distinct wave vectors. Modes below the dashed line overlap their neighbours, as do some above it where branches crowd. Below the solid line a mode would hardly oscillate, and none of those drawn lies there.

### The conductivity

Conductivities are in W/(m K). x, y and z are the Cartesian axes in which the conventional cell's unit vectors are a = (1.000, 0.000, 0.000), b = (0.000, 1.000, 0.000), c = (0.000, 0.000, 1.000).

| T (K) | xx | yy | zz | yz | xz | xy | Mean as particles | Mean between branches | Mean in total | Width ÷ frequency, capped at 100%, mean by heat capacity |
| --- | --- | --- | --- | --- | --- | --- | --- | --- | --- | --- |
| 50 | 29.458 | 29.458 | 16.354 | 0.000 | 0.000 | 0.000 | 24.836 | 0.255 | 25.090 | 0.1% |
| 100 | 16.702 | 16.702 | 7.114 | 0.000 | 0.000 | 0.000 | 13.155 | 0.352 | 13.506 | 0.3% |
| 150 | 11.542 | 11.542 | 4.813 | 0.000 | 0.000 | 0.000 | 8.914 | 0.385 | 9.299 | 0.5% |
| 200 | 8.822 | 8.822 | 3.748 | 0.000 | 0.000 | 0.000 | 6.728 | 0.403 | 7.131 | 0.6% |
| 300 | 6.029 | 6.029 | 2.722 | 0.000 | 0.000 | 0.000 | 4.507 | 0.420 | 4.927 | 1.0% |
| 400 | 4.609 | 4.609 | 2.217 | 0.000 | 0.000 | 0.000 | 3.386 | 0.426 | 3.812 | 1.3% |
| 500 | 3.750 | 3.750 | 1.913 | 0.000 | 0.000 | 0.000 | 2.711 | 0.427 | 3.138 | 1.6% |
| 600 | 3.174 | 3.174 | 1.708 | 0.000 | 0.000 | 0.000 | 2.261 | 0.425 | 2.686 | 2.0% |
| 750 | 2.595 | 2.595 | 1.499 | 0.000 | 0.000 | 0.000 | 1.809 | 0.420 | 2.229 | 2.5% |
| 900 | 2.206 | 2.206 | 1.353 | 0.000 | 0.000 | 0.000 | 1.508 | 0.413 | 1.921 | 3.0% |

At 300 K the principal values are 2.72, 6.03 and 6.03, and the terms between branches give 9% of the mean. From 300 to 600 K the mean goes as T to the power −0.88, where particles with a classical heat capacity would give −1. The value at 50 K hangs on few modes, and is the least sure.

With the heat capacity C, the mean conductivity gives the diffusivity κ/C, which sets how fast a change of temperature spreads, and the effusivity √(κC), which sets how much heat a surface takes up.

| T (K) | κ (W/(m K)) | C (MJ/(m³ K)) | Diffusivity (mm²/s) | Effusivity (W √s/(m² K)) |
| --- | --- | --- | --- | --- |
| 100 | 13.5 | 1.34 | 10.1 | 4260 |
| 300 | 4.93 | 1.54 | 3.20 | 2750 |
| 600 | 2.69 | 1.56 | 1.72 | 2050 |

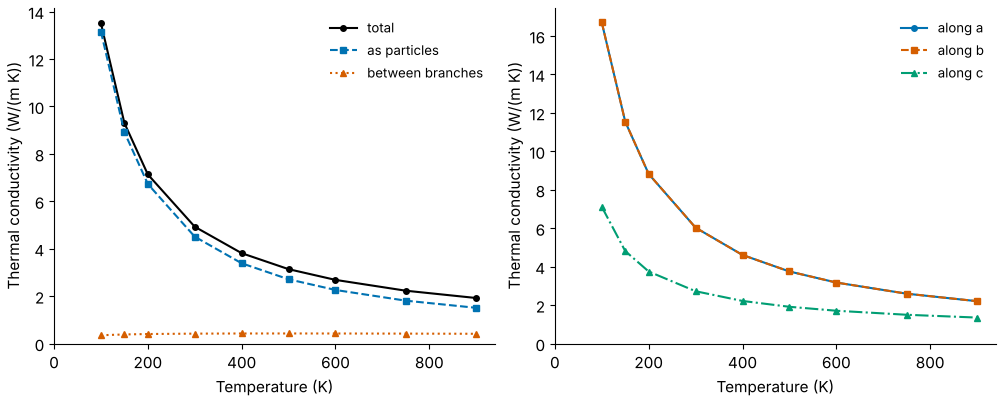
The lattice's thermal conductivity of F1, from the first run (on a mesh, with Lorentzian lines), as the mean over directions with its two parts (left), and in total along the conventional cell's axes (right).

### Which phonons carry it

| Frequency (THz) | Particle conductivity at 300 K (mW/(m K)) |
| --- | --- |
| 0.00 to 0.32 | 263.4 |
| 0.32 to 0.64 | 165.4 |
| 0.64 to 0.97 | 160.2 |
| 0.97 to 1.29 | 216.8 |
| 1.29 to 1.61 | 311.9 |
| 1.61 to 1.93 | 444.7 |
| 1.93 to 2.26 | 660.4 |
| 2.26 to 2.58 | 1121.9 |
| 2.58 to 2.90 | 740.9 |
| 2.90 to 3.22 | 236.7 |
| 3.22 to 3.55 | 39.8 |
| 3.55 to 3.87 | 32.0 |
| 3.87 to 4.19 | 15.7 |
| 4.19 to 4.51 | 27.7 |
| 4.51 to 4.84 | 22.6 |
| 4.84 to 5.16 | 15.9 |
| 5.16 to 5.48 | 19.8 |
| 5.48 to 5.80 | 8.7 |
| 5.80 to 6.13 | 2.1 |
| 6.13 to 6.45 | 0.2 |

| Mean free path up to (nm) | Share of the particle conductivity |
| --- | --- |
| 0.96 | 0.2% |
| 1.9 | 1.3% |
| 3.9 | 3.8% |
| 7.7 | 12.7% |
| 15 | 45.9% |
| 31 | 68.5% |
| 62 | 85.2% |
| 124 | 91.4% |
| 247 | 92.3% |
| 495 | 95.1% |
| 990 | 96.6% |

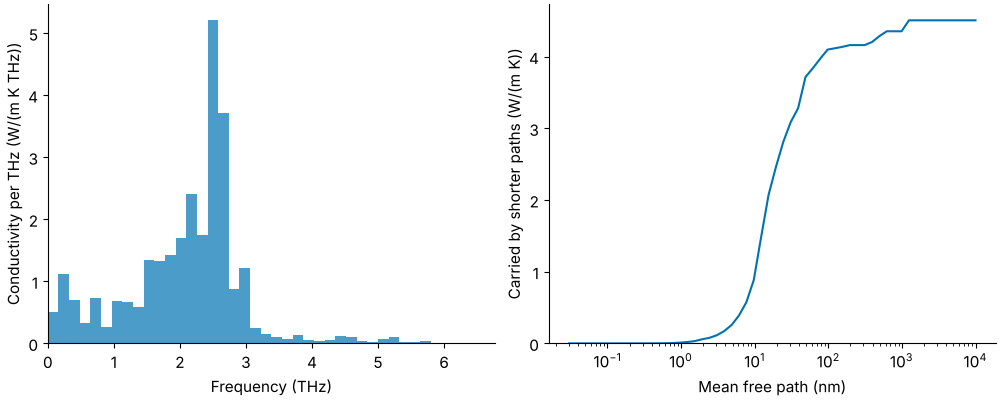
Which phonons of F1 carry the particle part of the conductivity at 300 K, by frequency (left) and accumulated over mean free path (right). Half of it comes from under 2.3 THz, and half from paths shorter than 17 nm.

Walls a distance L apart add a rate of about v/L to each mode. This is the mean conductivity with them, taking the terms between branches as unchanged, beside that of an isotopically pure crystal.

| T (K) | Large crystal | L = 10 nm | L = 30 nm | L = 100 nm | L = 1,000 nm | No isotopes |
| --- | --- | --- | --- | --- | --- | --- |
| 100 | 13.5 | 2.54 | 4.83 | 7.96 | 11.9 | 13.5 |
| 300 | 4.93 | 2.03 | 3.01 | 3.90 | 4.69 | 4.93 |
| 600 | 2.69 | 1.55 | 2.01 | 2.35 | 2.62 | 2.69 |

### Convergence

At 300 K, as means over directions in W/(m K):

| Run | Wave vectors | Range of the constants (Å) | As particles | Between branches | Total |
| --- | --- | --- | --- | --- | --- |
| Main | 147 | 6.74 | 4.507 | 0.420 | 4.927 |
| Coarser mesh | 64 | 6.74 | 3.933 | 0.680 | 4.612 |
| Coarser mesh and shorter range | 64 | 5.47 | 4.151 | 0.689 | 4.840 |

The runs' differences give an error bar on the mean at 300 K. Where the finer mesh gives more, what a mesh misses is taken to go as its spacing.

| Source | Arithmetic | Change (W/(m K)) |
| --- | --- | --- |
| Mesh, carried on to an endless one | (4.927 − 4.612)/(∛(147/64) − 1) | 0.986 |
| Range of the constants | 4.840 − 4.612 | 0.228 |

The root of the sum of their squares is 1.012 W/(m K).

A finite mesh misses the longest sound waves, and relaxation times treat collisions that keep the crystal momentum as if they resisted the flow. Both tend to make the value too low, and leaving out four-phonon scattering and defects makes it too high.

## The polymorph's values

At 300 K the mean is 4.9 ± 1.0 W/(m K). That bar is the mean's alone, and covers the mesh and the range of the third-order constants, but those constants weren't tested against DFT for F1. It doesn't cover the harmonic supercell's size, four-phonon scattering, the shift of frequencies with temperature or defects, which may matter more.

At 300 K F1 conducts 6.03, 6.03 and 2.72 W/(m K) along its conventional axes a, b and c. Half of its particle part comes from mean free paths under 17 nm, and grains of 30 nm would bring the mean down to 3.01 W/(m K).

Along the cell's longest repeat F1 conducts 2.72 W/(m K) at 300 K on the main mesh, and 1.22 on the coarser one. The main mesh is fine along that line and coarse across it, which can overstate the sound waves that run that way. So that value and the anisotropy aren't converged. This is the lattice's part alone. If it is a metal, as in DFT, the electrons carry heat too and scatter the phonons, and both are left out. The values are for a perfect crystal, and assume that the phase survives at each temperature.


Across the most widely spaced lattice planes of F1, which are 106.6 Å apart, the static elastic constants give the slowest sound
  1.94 km/s. At that speed it reaches the zone's edge at only 0.09 THz (the speed over twice the spacing), so the cut at 0.1 THz
  probably leaves out that whole branch along that direction. The conductivity that way may then be too low by more than its bar. Such soft modes can also change with the size of the displacements behind the force constants, which no bar covers.

## Warnings and later runs

These are from the report's output for this calculation, and apply here too.

The mesh misses the longest sound waves, which its part of the bar doesn't cover.

Further known sources of error: the mesh of k-points or wave vectors.
